# Inelastic neutron scattering: La2CeZn3Pb3Br21, polymorph F1

The nominal charges in La2CeZn3Pb3Br21 are La +3, Ce +3, Zn +2, Pb +2 and Br -1.

The phonons here are calculated in the learned interatomic potential that was used for the structure search.

A neutron that creates a phonon loses that phonon's energy, so the scattering at each momentum transfer Q maps the spectrum. For one mode of angular frequency ω and eigenvector e, the strength is |Σ b·exp(−Q·U·Q/2)·(Q·e)/√m|²·(n + 1)·ħ/(2ω). Σ runs over the primitive cell's N atoms, b is the natural element's coherent scattering length in pymatgen's table, U the atom's mean square displacement, m its mass and n the mode's occupation. The dynamical matrix is taken at Q with the atoms' positions in its phases, so e already holds the phase factor through which the atoms interfere. S(Q, E) is the sum of the strengths in an energy bin, averaged over the directions of Q, and divided by N and by the bin's width. Modes under 0.1 THz are left out.

Polymorph F1's values are those of ordering F1-1 (P1, 60 atoms) alone. It stands for 99% of the weight at 300 K, which is its own and that of any other orderings that weren't calculated and are assigned to it. It is periodic, so disorder among the sites isn't included.

## Polymorph F1

The phonons are the learned potential's, from a supercell of 1380 atoms. In each of 40 shells of Q, 0.25 1/Å thick, 100 vectors were drawn at random. The table gives S(Q, E) in thousandths of fm² per meV and atom, averaged over ranges of Q in 1/Å. Empty rows are skipped. Below the optical modes the scattering comes from few of the vectors, and is the least sure. Warming fills the low modes, but its thermal factor also weakens every one-phonon line, so the warm spectrum can lie under the cold one at high energies.

| Energy (meV) | 20 K, Q 0 to 2 | 20 K, Q 2 to 4 | 20 K, Q 4 to 6 | 20 K, Q 6 to 8 | 20 K, Q 8 to 10 | 300 K, Q 2 to 10 |
| --- | --- | --- | --- | --- | --- | --- |
| 0.0 to 0.8 | 0.6 | 9.4 | 1.2 | 78.8 | 74.5 | 201.6 |
| 0.8 to 1.6 | 4.3 | 13.8 | 64.5 | 155.0 | 209.2 | 440.9 |
| 1.6 to 2.5 | 5.9 | 76.5 | 170.5 | 303.9 | 495.2 | 860.3 |
| 2.5 to 3.3 | 7.5 | 92.2 | 218.8 | 382.6 | 667.8 | 896.8 |
| 3.3 to 4.1 | 11.1 | 117.5 | 297.5 | 544.5 | 846.8 | 1035.0 |
| 4.1 to 4.9 | 12.1 | 132.0 | 305.7 | 555.7 | 853.6 | 950.3 |
| 4.9 to 5.8 | 11.6 | 122.4 | 284.3 | 503.6 | 802.8 | 780.6 |
| 5.8 to 6.6 | 13.1 | 124.8 | 304.6 | 536.2 | 825.8 | 725.6 |
| 6.6 to 7.4 | 9.9 | 100.5 | 247.5 | 434.8 | 641.0 | 528.6 |
| 7.4 to 8.2 | 8.6 | 73.8 | 201.4 | 352.3 | 528.5 | 399.7 |
| 8.2 to 9.1 | 8.6 | 72.5 | 179.6 | 321.7 | 486.7 | 336.7 |
| 9.1 to 9.9 | 6.4 | 49.8 | 130.1 | 250.6 | 354.1 | 233.7 |
| 9.9 to 10.7 | 6.6 | 54.6 | 146.8 | 261.4 | 384.0 | 247.7 |
| 10.7 to 11.5 | 6.9 | 55.5 | 135.9 | 259.0 | 384.8 | 231.5 |
| 11.5 to 12.4 | 4.8 | 36.4 | 95.2 | 173.9 | 260.0 | 151.6 |
| 12.4 to 13.2 | 5.3 | 37.6 | 97.7 | 172.8 | 264.4 | 147.8 |
| 13.2 to 14.0 | 4.3 | 34.0 | 85.7 | 151.1 | 241.7 | 127.7 |
| 14.0 to 14.8 | 4.8 | 29.7 | 76.4 | 144.4 | 215.3 | 113.1 |
| 14.8 to 15.7 | 3.1 | 22.6 | 61.8 | 108.6 | 154.2 | 82.2 |
| 15.7 to 16.5 | 4.0 | 22.5 | 59.4 | 111.6 | 162.1 | 77.8 |
| 16.5 to 17.3 | 4.3 | 24.9 | 68.5 | 129.2 | 184.4 | 87.7 |
| 17.3 to 18.1 | 4.8 | 24.3 | 64.2 | 118.7 | 172.1 | 79.7 |
| 18.1 to 19.0 | 4.8 | 23.6 | 57.2 | 111.0 | 162.6 | 71.6 |
| 19.0 to 19.8 | 3.7 | 17.5 | 50.6 | 80.4 | 127.8 | 55.7 |
| 19.8 to 20.6 | 3.5 | 17.5 | 45.6 | 83.3 | 127.3 | 52.9 |
| 20.6 to 21.4 | 2.8 | 13.9 | 36.3 | 68.0 | 101.6 | 40.8 |
| 21.4 to 22.3 | 1.7 | 8.5 | 23.3 | 39.9 | 62.5 | 24.2 |
| 22.3 to 23.1 | 1.9 | 10.4 | 26.9 | 53.7 | 74.6 | 29.3 |
| 23.1 to 23.9 | 1.6 | 6.6 | 19.3 | 34.8 | 56.3 | 19.9 |
| 23.9 to 24.7 | 0.4 | 1.2 | 4.2 | 7.8 | 7.7 | 3.8 |
| 24.7 to 25.6 | 0.4 | 2.0 | 5.5 | 8.3 | 15.9 | 4.9 |
| 25.6 to 26.4 | 1.3 | 5.2 | 16.0 | 29.7 | 41.4 | 14.2 |
| 26.4 to 27.2 | 0.4 | 1.3 | 3.2 | 7.0 | 9.4 | 3.1 |
| 27.2 to 28.0 | 1.2 | 4.2 | 14.1 | 25.8 | 37.6 | 12.1 |
| 28.0 to 28.8 | 0.2 | 0.8 | 2.6 | 4.1 | 6.3 | 2.0 |
| 28.8 to 29.7 | 1.5 | 5.1 | 16.1 | 29.1 | 45.2 | 13.3 |
| 29.7 to 30.5 | 0.2 | 0.4 | 1.7 | 3.2 | 3.8 | 1.3 |
| 30.5 to 31.3 | 1.0 | 3.4 | 10.5 | 20.9 | 26.1 | 8.6 |
| 31.3 to 32.1 | 0.5 | 1.9 | 6.5 | 11.7 | 18.1 | 5.2 |

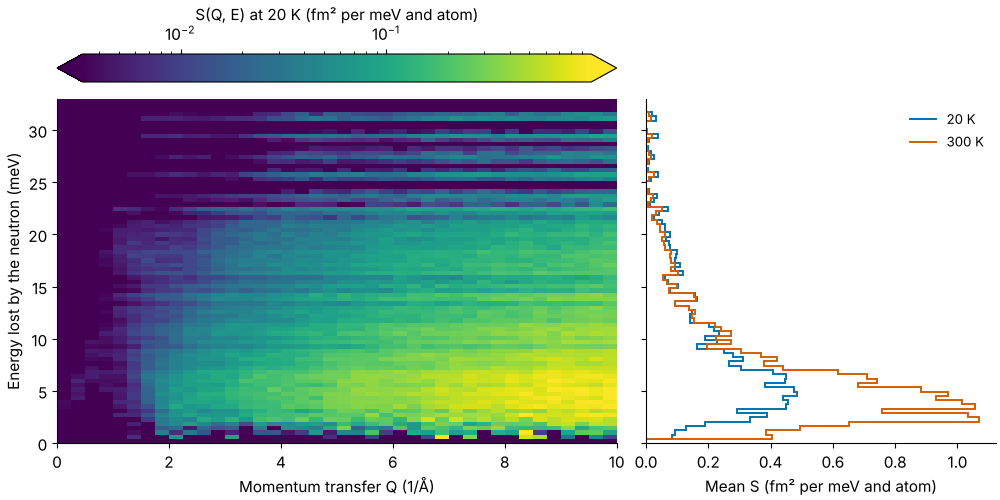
The coherent one-phonon scattering by a powder of F1 at 20 K (left, on a logarithmic scale), and its mean over Q from 2 to 10 1/Å at two temperatures (right). The speckle comes from sampling 100 vectors in each shell of Q.

These are the peaks of the mean spectrum at 20 K. A peak is a bin, 0.41 meV wide, that stands over three combined standard errors above the dip between it and any higher one. The search starts after the first bin that lies wholly above 0.1 THz, and at most the ten highest are listed.

| Energy (meV) | THz | S (fm² per meV and atom) | Standard error of S over ten batches of directions |
| --- | --- | --- | --- |
| 2.7 | 0.65 | 0.3874 | ±0.0153 |
| 4.7 | 1.15 | 0.4850 | ±0.0063 |
| 6.4 | 1.54 | 0.4498 | ±0.0062 |
| 8.0 | 1.94 | 0.3119 | ±0.0057 |
| 9.7 | 2.34 | 0.2280 | ±0.0050 |
| 10.5 | 2.54 | 0.2344 | ±0.0022 |
| 13.8 | 3.34 | 0.1636 | ±0.0045 |
| 15.0 | 3.64 | 0.1031 | ±0.0033 |
| 16.3 | 3.94 | 0.1171 | ±0.0027 |
| 17.1 | 4.14 | 0.1091 | ±0.0022 |

## Limits

As a test, six supercells were drawn from the harmonic phonons' own distribution of displacements, with zero-point motion. This is the rms force that the harmonic constants miss in them, as a share of the whole, at the first of 100, 300 and 600 K where it passes 40%. The test's supercell is smaller than the phonons', and has harmonic constants of its own. A large share need not shift an element's mean frequency much.

| T (K) | All atoms of F1 | Zn | Br | La | Ce | Pb |
| --- | --- | --- | --- | --- | --- | --- |
| 300 | 34% | 40% | 33% | 29% | 37% | 39% |
| 600 | 44% | 44% | 44% | 42% | 40% | 50% |

The bars cover the sampling alone. Incoherent scattering, absorption, scattering by several phonons and the modes' widths are left out, as is which Q and E an instrument can reach. In F1 44% of the rms force at 600 K isn't harmonic, so its values at that temperature and above are rough. For Zn in F1 40% of the rms force isn't harmonic at 300 K, so that element's motion is rough from there. No separate long-range electric term is added to the phonons, so the splitting of longitudinal from transverse optical modes is missing at Γ and rough near it. The potential has no spins, and magnetic scattering is left out.
